# Inelastic neutron scattering: AlCrGaAgBr8O, polymorph F1

The nominal charges in AlCrGaAgBr8O are Al +3, Cr +3, Ga +3, Ag +1, Br -1 and O -2.

The phonons here are calculated in the learned interatomic potential that was used for the structure search.

A neutron that creates a phonon loses that phonon's energy, so the scattering at each momentum transfer Q maps the spectrum. For one mode of angular frequency ω and eigenvector e, the strength is |Σ b·exp(−Q·U·Q/2)·(Q·e)/√m|²·(n + 1)·ħ/(2ω). Σ runs over the primitive cell's N atoms, b is the natural element's coherent scattering length in pymatgen's table, U the atom's mean square displacement, m its mass and n the mode's occupation. The dynamical matrix is taken at Q with the atoms' positions in its phases, so e already holds the phase factor through which the atoms interfere. S(Q, E) is the sum of the strengths in an energy bin, averaged over the directions of Q, and divided by N and by the bin's width. Modes under 0.1 THz are left out.

Polymorph F1 is an ensemble of orderings. This covers ordering F1-7 (P-1, 52 atoms), ordering F1-3 (P1, 52 atoms) and ordering F1-20 (P1, 52 atoms), which stand for 50%, 33% and 14% of its weight at 300 K, each for itself and for any uncalculated orderings that are assigned to it.

## Ordering F1-7

The phonons are the learned potential's, from a supercell of 1456 atoms. In each of 40 shells of Q, 0.25 1/Å thick, 100 vectors were drawn at random. The table gives S(Q, E) in thousandths of fm² per meV and atom, averaged over ranges of Q in 1/Å. Empty rows are skipped. Below the optical modes the scattering comes from few of the vectors, and is the least sure. Warming fills the low modes, but its thermal factor also weakens every one-phonon line, so the warm spectrum can lie under the cold one at high energies.

| Energy (meV) | 20 K, Q 0 to 2 | 20 K, Q 2 to 4 | 20 K, Q 4 to 6 | 20 K, Q 6 to 8 | 20 K, Q 8 to 10 | 300 K, Q 2 to 10 |
| --- | --- | --- | --- | --- | --- | --- |
| 0.0 to 2.6 | 14.8 | 151.4 | 382.7 | 593.3 | 841.4 | 992.0 |
| 2.6 to 5.2 | 14.2 | 132.8 | 329.0 | 529.6 | 771.6 | 544.9 |
| 5.2 to 7.8 | 10.5 | 80.0 | 189.2 | 336.6 | 477.4 | 224.7 |
| 7.8 to 10.4 | 3.0 | 30.0 | 74.4 | 124.3 | 179.1 | 77.0 |
| 10.4 to 13.0 | 4.9 | 40.8 | 102.5 | 179.3 | 253.8 | 87.3 |
| 13.0 to 15.6 | 3.0 | 23.0 | 58.2 | 107.0 | 155.3 | 44.6 |
| 15.6 to 18.2 | 1.8 | 15.8 | 40.2 | 71.0 | 105.2 | 30.8 |
| 18.2 to 20.8 | 1.5 | 10.8 | 26.8 | 47.3 | 72.6 | 19.1 |
| 20.8 to 23.4 | 1.0 | 6.1 | 14.5 | 26.2 | 40.5 | 8.8 |
| 23.4 to 26.0 | 0.9 | 5.6 | 14.2 | 26.3 | 37.0 | 9.0 |
| 26.0 to 28.5 | 0.4 | 2.1 | 5.8 | 10.7 | 15.0 | 3.8 |
| 28.5 to 31.1 | 1.4 | 6.9 | 17.9 | 32.1 | 45.1 | 11.6 |
| 31.1 to 33.7 | 1.3 | 6.1 | 15.0 | 27.7 | 40.7 | 10.0 |
| 33.7 to 36.3 | 0.6 | 2.4 | 7.1 | 12.8 | 18.9 | 4.3 |
| 36.3 to 38.9 | 1.2 | 6.2 | 17.1 | 30.3 | 42.2 | 10.0 |
| 38.9 to 41.5 | 0.3 | 1.6 | 4.4 | 7.2 | 10.0 | 2.1 |
| 41.5 to 44.1 | 0.3 | 1.3 | 3.5 | 6.7 | 9.3 | 2.1 |
| 44.1 to 46.7 | 0.2 | 0.8 | 2.5 | 4.6 | 6.7 | 1.3 |
| 49.3 to 51.9 | 0.2 | 0.8 | 2.4 | 4.3 | 6.1 | 1.2 |
| 51.9 to 54.5 | 0.2 | 0.7 | 2.2 | 3.9 | 5.4 | 1.1 |
| 54.5 to 57.1 | 0.1 | 0.4 | 1.2 | 1.9 | 2.6 | 0.5 |
| 57.1 to 59.7 | 0.2 | 1.1 | 3.5 | 5.5 | 7.7 | 1.7 |
| 59.7 to 62.3 | 0.1 | 0.7 | 2.0 | 3.6 | 5.3 | 1.1 |
| 67.5 to 70.1 | 0.3 | 2.3 | 5.8 | 9.9 | 14.3 | 3.1 |
| 70.1 to 72.7 | 0.2 | 1.8 | 4.0 | 8.1 | 12.1 | 2.4 |
| 72.7 to 75.3 | 0.0 | 0.0 | 0.0 | 0.0 | 0.1 | 0.0 |
| 90.8 to 93.4 | 0.0 | 0.1 | 0.1 | 0.2 | 0.3 | 0.1 |
| 93.4 to 96.0 | 0.3 | 1.8 | 4.9 | 8.4 | 12.8 | 2.6 |
| 109.0 to 111.6 | 0.3 | 1.5 | 3.6 | 6.6 | 9.5 | 2.0 |

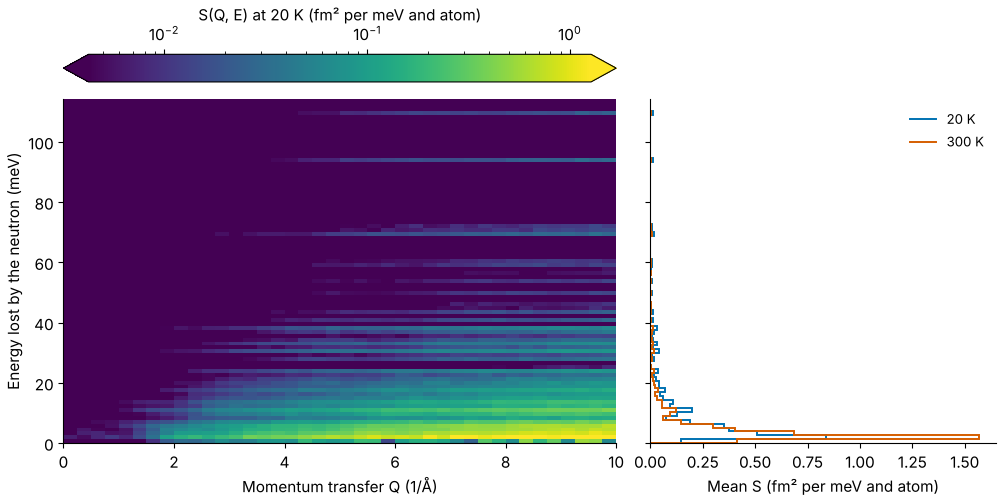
The coherent one-phonon scattering by a powder of ordering F1-7 at 20 K (left, on a logarithmic scale), and its mean over Q from 2 to 10 1/Å at two temperatures (right). The speckle comes from sampling 100 vectors in each shell of Q.

These are the peaks of the mean spectrum at 20 K. A peak is a bin, 1.30 meV wide, that stands over three combined standard errors above the dip between it and any higher one. The search starts after the first bin that lies wholly above 0.1 THz, and at most the ten highest are listed. The spectrum is highest at 1.9 meV, with S = 0.8383 ±0.0243, but that bin doesn't pass this test, so the table omits it.

| Energy (meV) | THz | S (fm² per meV and atom) | Standard error of S over ten batches of directions |
| --- | --- | --- | --- |
| 11.0 | 2.67 | 0.1967 | ±0.0027 |
| 13.6 | 3.29 | 0.1101 | ±0.0010 |
| 17.5 | 4.24 | 0.0695 | ±0.0009 |
| 24.0 | 5.80 | 0.0385 | ±0.0006 |
| 27.9 | 6.75 | 0.0168 | ±0.0005 |
| 30.5 | 7.37 | 0.0422 | ±0.0005 |
| 33.1 | 8.00 | 0.0315 | ±0.0007 |
| 38.3 | 9.26 | 0.0305 | ±0.0006 |
| 69.4 | 16.79 | 0.0162 | ±0.0004 |
| 94.1 | 22.75 | 0.0139 | ±0.0003 |

## Ordering F1-3

The phonons are the learned potential's, from a supercell of 1456 atoms. In each of 40 shells of Q, 0.25 1/Å thick, 100 vectors were drawn at random. The table gives S(Q, E) in thousandths of fm² per meV and atom, averaged over ranges of Q in 1/Å. Empty rows are skipped. Below the optical modes the scattering comes from few of the vectors, and is the least sure. Warming fills the low modes, but its thermal factor also weakens every one-phonon line, so the warm spectrum can lie under the cold one at high energies.

| Energy (meV) | 20 K, Q 0 to 2 | 20 K, Q 2 to 4 | 20 K, Q 4 to 6 | 20 K, Q 6 to 8 | 20 K, Q 8 to 10 | 300 K, Q 2 to 10 |
| --- | --- | --- | --- | --- | --- | --- |
| 0.0 to 2.6 | 14.9 | 148.7 | 377.9 | 581.6 | 854.4 | 991.6 |
| 2.6 to 5.2 | 14.3 | 133.5 | 331.7 | 535.6 | 777.2 | 555.4 |
| 5.2 to 7.8 | 10.6 | 80.8 | 190.5 | 338.4 | 482.1 | 228.5 |
| 7.8 to 10.4 | 2.8 | 28.1 | 69.3 | 114.3 | 167.7 | 72.6 |
| 10.4 to 12.9 | 5.2 | 43.7 | 110.4 | 194.6 | 273.8 | 96.0 |
| 12.9 to 15.5 | 3.0 | 22.1 | 55.3 | 102.6 | 147.2 | 42.2 |
| 15.5 to 18.1 | 1.6 | 14.2 | 36.2 | 63.1 | 95.1 | 27.9 |
| 18.1 to 20.7 | 1.7 | 13.0 | 32.2 | 57.7 | 87.9 | 23.8 |
| 20.7 to 23.3 | 0.9 | 4.9 | 11.6 | 21.0 | 32.4 | 6.9 |
| 23.3 to 25.9 | 1.3 | 7.7 | 19.4 | 36.6 | 51.9 | 12.7 |
| 25.9 to 28.5 | 0.2 | 1.0 | 2.9 | 5.3 | 7.6 | 1.9 |
| 28.5 to 31.1 | 1.0 | 4.9 | 13.2 | 24.4 | 34.3 | 8.7 |
| 31.1 to 33.6 | 1.5 | 7.3 | 18.3 | 32.2 | 47.5 | 12.2 |
| 33.6 to 36.2 | 0.8 | 3.7 | 10.0 | 18.5 | 26.5 | 6.2 |
| 36.2 to 38.8 | 0.8 | 4.3 | 11.5 | 20.8 | 28.1 | 6.9 |
| 38.8 to 41.4 | 0.5 | 2.8 | 8.1 | 13.2 | 19.2 | 4.1 |
| 41.4 to 44.0 | 0.2 | 1.0 | 2.7 | 5.1 | 6.3 | 1.5 |
| 44.0 to 46.6 | 0.4 | 1.4 | 3.9 | 7.0 | 10.8 | 2.1 |
| 49.2 to 51.8 | 0.1 | 0.4 | 1.2 | 2.1 | 3.1 | 0.6 |
| 51.8 to 54.4 | 0.3 | 1.2 | 3.4 | 6.0 | 8.2 | 1.7 |
| 54.4 to 56.9 | 0.2 | 0.9 | 3.0 | 4.9 | 7.4 | 1.6 |
| 56.9 to 59.5 | 0.1 | 0.4 | 1.2 | 1.9 | 2.5 | 0.5 |
| 59.5 to 62.1 | 0.1 | 0.7 | 2.1 | 3.6 | 5.3 | 1.2 |
| 64.7 to 67.3 | 0.0 | 0.1 | 0.1 | 0.2 | 0.3 | 0.1 |
| 67.3 to 69.9 | 0.5 | 3.5 | 9.0 | 15.7 | 23.6 | 5.0 |
| 69.9 to 72.5 | 0.1 | 0.9 | 1.9 | 4.1 | 5.7 | 1.2 |
| 93.2 to 95.8 | 0.2 | 0.9 | 2.5 | 4.3 | 6.6 | 1.3 |
| 100.9 to 103.5 | 0.1 | 0.8 | 1.9 | 3.6 | 5.2 | 1.1 |
| 103.5 to 106.1 | 0.1 | 0.8 | 2.0 | 3.5 | 5.0 | 1.1 |
| 108.7 to 111.3 | 0.1 | 0.8 | 1.8 | 3.3 | 4.7 | 1.0 |

These are the peaks of the mean spectrum at 20 K. A peak is a bin, 1.29 meV wide, that stands over three combined standard errors above the dip between it and any higher one. The search starts after the first bin that lies wholly above 0.1 THz, and at most the ten highest are listed. The spectrum is highest at 1.9 meV, with S = 0.8322 ±0.0242, but that bin doesn't pass this test, so the table omits it.

| Energy (meV) | THz | S (fm² per meV and atom) | Standard error of S over ten batches of directions |
| --- | --- | --- | --- |
| 11.0 | 2.66 | 0.1812 | ±0.0022 |
| 23.9 | 5.79 | 0.0339 | ±0.0006 |
| 27.8 | 6.73 | 0.0084 | ±0.0002 |
| 30.4 | 7.35 | 0.0341 | ±0.0005 |
| 38.2 | 9.23 | 0.0231 | ±0.0006 |
| 40.8 | 9.86 | 0.0151 | ±0.0002 |
| 45.9 | 11.11 | 0.0070 | ±0.0002 |
| 55.0 | 13.30 | 0.0081 | ±0.0003 |
| 67.9 | 16.43 | 0.0164 | ±0.0005 |
| 93.8 | 22.69 | 0.0072 | ±0.0002 |

## Ordering F1-20

The phonons are the learned potential's, from a supercell of 1456 atoms. In each of 40 shells of Q, 0.25 1/Å thick, 100 vectors were drawn at random. The table gives S(Q, E) in thousandths of fm² per meV and atom, averaged over ranges of Q in 1/Å. Empty rows are skipped. Below the optical modes the scattering comes from few of the vectors, and is the least sure. Warming fills the low modes, but its thermal factor also weakens every one-phonon line, so the warm spectrum can lie under the cold one at high energies.

| Energy (meV) | 20 K, Q 0 to 2 | 20 K, Q 2 to 4 | 20 K, Q 4 to 6 | 20 K, Q 6 to 8 | 20 K, Q 8 to 10 | 300 K, Q 2 to 10 |
| --- | --- | --- | --- | --- | --- | --- |
| 0.0 to 2.6 | 14.6 | 152.1 | 382.2 | 591.2 | 851.2 | 997.8 |
| 2.6 to 5.2 | 14.1 | 133.4 | 329.5 | 532.2 | 771.3 | 545.6 |
| 5.2 to 7.8 | 10.6 | 80.3 | 191.0 | 339.6 | 479.0 | 225.2 |
| 7.8 to 10.3 | 3.0 | 28.7 | 72.3 | 118.6 | 174.0 | 74.3 |
| 10.3 to 12.9 | 4.9 | 43.2 | 107.2 | 189.1 | 266.8 | 93.6 |
| 12.9 to 15.5 | 3.0 | 22.0 | 55.9 | 102.5 | 147.5 | 41.3 |
| 15.5 to 18.1 | 1.7 | 14.7 | 38.2 | 67.2 | 100.3 | 28.9 |
| 18.1 to 20.7 | 1.7 | 12.8 | 31.4 | 54.9 | 84.2 | 22.8 |
| 20.7 to 23.3 | 0.9 | 4.7 | 11.2 | 20.6 | 31.6 | 6.6 |
| 23.3 to 25.9 | 0.9 | 5.9 | 14.7 | 26.8 | 38.2 | 9.2 |
| 25.9 to 28.4 | 0.5 | 2.7 | 7.8 | 14.5 | 20.7 | 4.9 |
| 28.4 to 31.0 | 0.9 | 4.7 | 12.2 | 23.1 | 32.2 | 8.1 |
| 31.0 to 33.6 | 1.6 | 7.6 | 19.0 | 33.4 | 49.5 | 12.5 |
| 33.6 to 36.2 | 0.7 | 3.3 | 8.8 | 17.0 | 24.0 | 5.5 |
| 36.2 to 38.8 | 1.2 | 5.4 | 15.1 | 26.8 | 36.5 | 8.6 |
| 38.8 to 41.4 | 0.4 | 2.5 | 6.9 | 11.2 | 16.9 | 3.8 |
| 41.4 to 44.0 | 0.3 | 1.1 | 3.1 | 5.9 | 8.2 | 1.8 |
| 44.0 to 46.5 | 0.2 | 0.9 | 2.6 | 5.0 | 7.1 | 1.4 |
| 49.1 to 51.7 | 0.1 | 0.4 | 1.2 | 2.2 | 3.1 | 0.6 |
| 51.7 to 54.3 | 0.3 | 1.2 | 3.9 | 6.4 | 9.3 | 1.9 |
| 56.9 to 59.5 | 0.2 | 1.2 | 3.6 | 5.9 | 7.8 | 1.6 |
| 59.5 to 62.1 | 0.1 | 0.7 | 2.1 | 3.6 | 5.2 | 1.1 |
| 67.2 to 69.8 | 0.5 | 3.5 | 8.9 | 15.8 | 23.0 | 4.9 |
| 69.8 to 72.4 | 0.1 | 1.0 | 2.1 | 4.4 | 6.5 | 1.3 |
| 72.4 to 75.0 | 0.0 | 0.0 | 0.0 | 0.0 | 0.0 | 0.0 |
| 93.1 to 95.7 | 0.2 | 0.9 | 2.5 | 4.3 | 6.6 | 1.3 |
| 100.8 to 103.4 | 0.3 | 1.6 | 4.0 | 7.2 | 10.7 | 2.2 |
| 108.6 to 111.2 | 0.1 | 0.8 | 1.8 | 3.3 | 4.7 | 1.0 |

These are the peaks of the mean spectrum at 20 K. A peak is a bin, 1.29 meV wide, that stands over three combined standard errors above the dip between it and any higher one. The search starts after the first bin that lies wholly above 0.1 THz, and at most the ten highest are listed. The spectrum is highest at 1.9 meV, with S = 0.8364 ±0.0237, but that bin doesn't pass this test, so the table omits it.

| Energy (meV) | THz | S (fm² per meV and atom) | Standard error of S over ten batches of directions |
| --- | --- | --- | --- |
| 11.0 | 2.66 | 0.1878 | ±0.0024 |
| 23.9 | 5.78 | 0.0346 | ±0.0005 |
| 26.5 | 6.41 | 0.0145 | ±0.0003 |
| 30.4 | 7.35 | 0.0317 | ±0.0004 |
| 33.0 | 7.97 | 0.0317 | ±0.0006 |
| 36.8 | 8.91 | 0.0255 | ±0.0005 |
| 43.3 | 10.47 | 0.0092 | ±0.0001 |
| 53.7 | 12.97 | 0.0104 | ±0.0001 |
| 67.9 | 16.41 | 0.0153 | ±0.0005 |
| 102.8 | 24.85 | 0.0117 | ±0.0003 |

## Limits

As a test, six supercells were drawn from the harmonic phonons' own distribution of displacements, with zero-point motion. This is the rms force that the harmonic constants miss in them, as a share of the whole, at the first of 100, 300 and 600 K where it passes 40%. The test's supercell is smaller than the phonons', and has harmonic constants of its own. A large share need not shift an element's mean frequency much.

| T (K) | All atoms of ordering F1-7 | O | Al | Cr | Ga | Br | Ag |
| --- | --- | --- | --- | --- | --- | --- | --- |
| 300 | 30% | 24% | 27% | 22% | 30% | 35% | 54% |
| 600 | 46% | 35% | 35% | 37% | 41% | 49% | 77% |

| T (K) | All atoms of ordering F1-3 | O | Al | Cr | Ga | Br | Ag |
| --- | --- | --- | --- | --- | --- | --- | --- |
| 300 | 31% | 25% | 27% | 20% | 30% | 36% | 60% |
| 600 | 51% | 32% | 35% | 31% | 41% | 58% | 82% |

| T (K) | All atoms of ordering F1-20 | O | Al | Cr | Ga | Br | Ag |
| --- | --- | --- | --- | --- | --- | --- | --- |
| 300 | 32% | 20% | 29% | 22% | 31% | 39% | 59% |
| 600 | 44% | 31% | 34% | 30% | 39% | 52% | 65% |

The bars cover the sampling alone. Incoherent scattering, absorption, scattering by several phonons and the modes' widths are left out, as is which Q and E an instrument can reach. In ordering F1-7 46% of the rms force at 600 K isn't harmonic, so its values at that temperature and above are rough. For Ag in ordering F1-7 54% of the rms force isn't harmonic at 300 K, so that element's motion is rough from there. In ordering F1-3 51% of the rms force at 600 K isn't harmonic, so its values at that temperature and above are rough. For Ag in ordering F1-3 60% of the rms force isn't harmonic at 300 K, so that element's motion is rough from there. In ordering F1-20 44% of the rms force at 600 K isn't harmonic, so its values at that temperature and above are rough. For Ag in ordering F1-20 59% of the rms force isn't harmonic at 300 K, so that element's motion is rough from there. No separate long-range electric term is added to the phonons, so the splitting of longitudinal from transverse optical modes is missing at Γ and rough near it. The potential has no spins, and magnetic scattering is left out.
